# Charges and bonding: MoXeO3, polymorph S227

The nominal charges in MoXeO3 are Mo +4, Xe +2 and O -2.

It is one ordered structure, in space group P21/c.

Bader's analysis divides space at the surfaces across which the electron density has no gradient, so that each nucleus has a basin. The basins were found in the density of all electrons, rebuilt from the projector-augmented waves, with the weights of Yu and Trinkle in critic2. The smooth valence density was then added up in them, since a grid can't resolve the cusps at the nuclei.

The cell has 40 atoms, and these vectors in Å, which fix the axes x, y and z and all fractional coordinates: a₁ = (0.0000, 6.8255, 0.0000); a₂ = (-0.8295, 0.0000, 7.8647); a₃ = (16.4251, 0.0000, 0.0250). The density is that of r²SCAN+rVV10 in VASP at 600 eV, on a 3×2×1 mesh of k-points, and is tabulated on a grid of 100×120×240 points.

```
       N       E                     dE             d eps       ncg     rms          rms(c)
DAV:   1    -0.605961124028E+03   -0.60596E+03   -0.10729E+01  2616   0.176E+01    0.839E+00
DAV:   2    -0.604930014031E+03    0.10311E+01   -0.77864E+00  2736   0.208E+01    0.629E+00
DAV:   3    -0.604407045985E+03    0.52297E+00   -0.11466E+00  2584   0.757E+00    0.134E+00
DAV:   4    -0.604417694836E+03   -0.10649E-01   -0.22182E-01  2304   0.195E+00    0.678E-01
DAV:   5    -0.604417411817E+03    0.28302E-03   -0.19702E-02  2424   0.799E-01    0.286E-01
DAV:   6    -0.604417326988E+03    0.84829E-04   -0.33348E-03  2408   0.343E-01    0.132E-01
DAV:   7    -0.604417194694E+03    0.13229E-03   -0.96020E-04  2432   0.162E-01    0.584E-02
DAV:   8    -0.604417163445E+03    0.31249E-04   -0.16505E-04  2248   0.680E-02    0.364E-02
DAV:   9    -0.604417148871E+03    0.14574E-04   -0.47237E-05  1464   0.339E-02    0.220E-02
DAV:  10    -0.604417134237E+03    0.14634E-04   -0.24978E-05  1232   0.272E-02    0.477E-03
DAV:  11    -0.604417133199E+03    0.10380E-05   -0.30072E-05  1320   0.180E-02
   1 F= -.60441713E+03 E0= -.60441713E+03  d E =-.810282E-13
```

This is critic2's table, with the atoms in order of atomic number. Volumes are in bohr³, each of 0.14818 Å³. The last column has the valence electrons in each basin, and the columns cp, ncp and mult, which label the sites, aren't used. Nor are Pop and Lap, the sums of the whole density and its Laplacian, which the cusps spoil.

```
* Integrated atomic properties
# Integrable properties 1 to 4
# Id   cp   ncp   Name  Z   mult     Volume            Pop             Lap          electrons
  1    1    1      O    8   --   9.97264262E+01  9.01210183E+00  2.44738634E-01  7.03340224E+00
  2    2    2      O    8   --   1.00063856E+02  9.07808769E+00 -7.41575003E-02  7.03529448E+00
  3    3    3      O    8   --   1.37237404E+02  8.72654731E+00 -5.91380309E-01  6.72118668E+00
  4    4    3      O    8   --   1.37237404E+02  8.72654731E+00 -5.91380309E-01  6.72118668E+00
  5    5    4      O    8   --   1.04700595E+02  8.89641261E+00  4.38463719E-01  6.92564835E+00
  6    6    4      O    8   --   1.04700595E+02  8.89641261E+00  4.38463719E-01  6.92564835E+00
  7    7    1      O    8   --   9.97264262E+01  9.01210183E+00  2.44738634E-01  7.03340224E+00
  8    8    2      O    8   --   1.00063856E+02  9.07808769E+00 -7.41575002E-02  7.03529448E+00
  9    9    5      O    8   --   1.04120503E+02  8.87830596E+00  8.55683889E-01  6.93236362E+00
  10   10   5      O    8   --   1.04120503E+02  8.87830596E+00  8.55683889E-01  6.93236362E+00
  11   11   6      O    8   --   1.08725107E+02  8.96652362E+00 -1.00805946E+00  6.96007148E+00
  12   12   6      O    8   --   1.08725107E+02  8.96652362E+00 -1.00805946E+00  6.96007148E+00
  13   13   2      O    8   --   1.00063856E+02  9.07808769E+00 -7.41575003E-02  7.03529448E+00
  14   14   1      O    8   --   9.97264262E+01  9.01210183E+00  2.44738634E-01  7.03340224E+00
  15   15   3      O    8   --   1.37237404E+02  8.72654731E+00 -5.91380309E-01  6.72118668E+00
  16   16   3      O    8   --   1.37237404E+02  8.72654731E+00 -5.91380309E-01  6.72118668E+00
  17   17   4      O    8   --   1.04700595E+02  8.89641261E+00  4.38463719E-01  6.92564835E+00
  18   18   4      O    8   --   1.04700595E+02  8.89641261E+00  4.38463719E-01  6.92564835E+00
  19   19   2      O    8   --   1.00063856E+02  9.07808769E+00 -7.41575002E-02  7.03529448E+00
  20   20   1      O    8   --   9.97264262E+01  9.01210183E+00  2.44738634E-01  7.03340224E+00
  21   21   5      O    8   --   1.04120503E+02  8.87830596E+00  8.55683889E-01  6.93236362E+00
  22   22   5      O    8   --   1.04120503E+02  8.87830596E+00  8.55683889E-01  6.93236362E+00
  23   23   6      O    8   --   1.08725107E+02  8.96652362E+00 -1.00805946E+00  6.96007148E+00
  24   24   6      O    8   --   1.08725107E+02  8.96652362E+00 -1.00805946E+00  6.96007148E+00
  25   25   7      Mo   42  --   7.02750422E+01  3.76513284E+01 -3.62982875E-01  1.12195108E+01
  26   26   7      Mo   42  --   7.02750422E+01  3.76513284E+01 -3.62982875E-01  1.12195108E+01
  27   27   8      Mo   42  --   6.38121860E+01  3.78426262E+01  3.90437191E-01  1.12056933E+01
  28   28   8      Mo   42  --   6.38121860E+01  3.78426262E+01  3.90437191E-01  1.12056933E+01
  29   29   7      Mo   42  --   7.02750422E+01  3.76513284E+01 -3.62982875E-01  1.12195108E+01
  30   30   7      Mo   42  --   7.02750422E+01  3.76513284E+01 -3.62982875E-01  1.12195108E+01
  31   31   8      Mo   42  --   6.38121860E+01  3.78426262E+01  3.90437191E-01  1.12056933E+01
  32   32   8      Mo   42  --   6.38121860E+01  3.78426262E+01  3.90437191E-01  1.12056933E+01
  33   33   9      Xe   54  --   3.53386693E+02  5.55490551E+01 -2.80303093E-02  7.99136969E+00
  34   34   9      Xe   54  --   3.53386693E+02  5.55490551E+01 -2.80303100E-02  7.99136969E+00
  35   35   10     Xe   54  --   3.45701903E+02  5.28794787E+01  1.35287018E-01  7.97546014E+00
  36   36   10     Xe   54  --   3.45701903E+02  5.28794787E+01  1.35287019E-01  7.97546014E+00
  37   37   9      Xe   54  --   3.53386693E+02  5.55490551E+01 -2.80303094E-02  7.99136969E+00
  38   38   9      Xe   54  --   3.53386693E+02  5.55490551E+01 -2.80303099E-02  7.99136969E+00
  39   39   10     Xe   54  --   3.45701903E+02  5.28794787E+01  1.35287019E-01  7.97546014E+00
  40   40   10     Xe   54  --   3.45701903E+02  5.28794787E+01  1.35287019E-01  7.97546014E+00
------------------------------------------------------------------------------------------------
  Sum                            5.95099886E+03  9.49921870E+02  7.37751527E-12  3.20000003E+02
```

critic2 took 6.7 s, reading the grids included, with 16 threads (Intel(R) Xeon(R) Processor).

The basins hold 320.000 of the cell's 320 valence electrons, and fill 881.85 of its 881.85 Å³. An atom's charge is the valence count that the calculation gives it, less the electrons N in its basin. Its radius is that of a sphere of the basin's volume.

| Site | Atoms | Fractional position | Valence | N | Charge (e) | Volume (Å³) | Radius (Å) |
| --- | --- | --- | --- | --- | --- | --- | --- |
| Mo1 | 4 | 0.757 0.224 0.085 | 14 | 11.220 | +2.780 | 10.41 | 1.35 |
| Mo2 | 4 | 0.755 0.175 0.841 | 14 | 11.206 | +2.794 | 9.46 | 1.31 |
| Xe1 | 4 | 0.741 0.882 0.547 | 8 | 7.991 | +0.009 | 52.37 | 2.32 |
| Xe2 | 4 | 0.767 0.074 0.309 | 8 | 7.976 | +0.024 | 51.23 | 2.30 |
| O1 | 4 | 0.477 0.188 0.862 | 6 | 7.033 | -1.033 | 14.78 | 1.52 |
| O2 | 4 | 0.979 0.749 0.138 | 6 | 7.035 | -1.035 | 14.83 | 1.52 |
| O3 | 4 | 0.751 0.175 0.739 | 6 | 6.721 | -0.721 | 20.34 | 1.69 |
| O4 | 4 | 0.203 0.989 0.911 | 6 | 6.926 | -0.926 | 15.52 | 1.55 |
| O5 | 4 | 0.216 0.039 0.144 | 6 | 6.932 | -0.932 | 15.43 | 1.54 |
| O6 | 4 | 0.251 0.759 0.019 | 6 | 6.960 | -0.960 | 16.11 | 1.57 |

For an error bar the charges were found again in r²SCAN with lighter settings: 500 eV, a 2×2×1 mesh, a grid of 90×96×200 points and no rVV10.

```
* Integrated atomic properties
# Integrable properties 1 to 4
# Id   cp   ncp   Name  Z   mult     Volume            Pop             Lap          electrons
  1    1    1      O    8   --   1.00573369E+02  9.03882828E+00 -9.87914752E-01  7.03515534E+00
  2    2    2      O    8   --   1.00970785E+02  9.09861205E+00  3.97465818E-01  7.03704110E+00
  3    3    3      O    8   --   1.37114600E+02  8.71839760E+00  1.47942601E+00  6.71822719E+00
  4    4    3      O    8   --   1.37114600E+02  8.71839760E+00  1.47942601E+00  6.71822719E+00
  5    5    4      O    8   --   1.03787968E+02  8.95206861E+00  4.16966619E-01  6.91847916E+00
  6    6    4      O    8   --   1.03787968E+02  8.95206861E+00  4.16966619E-01  6.91847916E+00
  7    7    1      O    8   --   1.00573369E+02  9.03882828E+00 -9.87914752E-01  7.03515534E+00
  8    8    2      O    8   --   1.00970785E+02  9.09861205E+00  3.97465818E-01  7.03704110E+00
  9    9    5      O    8   --   1.03219835E+02  8.87865005E+00 -4.06397276E-02  6.92516285E+00
  10   10   5      O    8   --   1.03219835E+02  8.87865005E+00 -4.06397276E-02  6.92516285E+00
  11   11   6      O    8   --   1.08856449E+02  8.99378541E+00 -1.37050396E+00  6.95831980E+00
  12   12   6      O    8   --   1.08856449E+02  8.99378541E+00 -1.37050396E+00  6.95831980E+00
  13   13   2      O    8   --   1.00970785E+02  9.09861205E+00  3.97465818E-01  7.03704110E+00
  14   14   1      O    8   --   1.00573369E+02  9.03882828E+00 -9.87914752E-01  7.03515534E+00
  15   15   3      O    8   --   1.37114600E+02  8.71839760E+00  1.47942601E+00  6.71822719E+00
  16   16   3      O    8   --   1.37114600E+02  8.71839760E+00  1.47942601E+00  6.71822719E+00
  17   17   4      O    8   --   1.03787968E+02  8.95206861E+00  4.16966619E-01  6.91847916E+00
  18   18   4      O    8   --   1.03787968E+02  8.95206861E+00  4.16966619E-01  6.91847916E+00
  19   19   2      O    8   --   1.00970785E+02  9.09861205E+00  3.97465818E-01  7.03704110E+00
  20   20   1      O    8   --   1.00573369E+02  9.03882828E+00 -9.87914752E-01  7.03515534E+00
  21   21   5      O    8   --   1.03219835E+02  8.87865005E+00 -4.06397276E-02  6.92516285E+00
  22   22   5      O    8   --   1.03219835E+02  8.87865005E+00 -4.06397276E-02  6.92516285E+00
  23   23   6      O    8   --   1.08856449E+02  8.99378541E+00 -1.37050396E+00  6.95831980E+00
  24   24   6      O    8   --   1.08856449E+02  8.99378541E+00 -1.37050396E+00  6.95831980E+00
  25   25   7      Mo   42  --   7.03808022E+01  3.77299067E+01  1.28495832E+00  1.12293725E+01
  26   26   7      Mo   42  --   7.03808022E+01  3.77299067E+01  1.28495832E+00  1.12293725E+01
  27   27   8      Mo   42  --   6.38818029E+01  3.98654706E+01 -7.15530613E-01  1.12120991E+01
  28   28   8      Mo   42  --   6.38818029E+01  3.98654706E+01 -7.15530613E-01  1.12120991E+01
  29   29   7      Mo   42  --   7.03808022E+01  3.77299067E+01  1.28495832E+00  1.12293725E+01
  30   30   7      Mo   42  --   7.03808022E+01  3.77299067E+01  1.28495832E+00  1.12293725E+01
  31   31   8      Mo   42  --   6.38818029E+01  3.98654706E+01 -7.15530613E-01  1.12120991E+01
  32   32   8      Mo   42  --   6.38818029E+01  3.98654706E+01 -7.15530613E-01  1.12120991E+01
  33   33   9      Xe   54  --   3.53335722E+02  5.05255712E+01  6.09753550E-01  7.99098639E+00
  34   34   9      Xe   54  --   3.53335722E+02  5.05255712E+01  6.09753550E-01  7.99098639E+00
  35   35   10     Xe   54  --   3.45628383E+02  6.11864919E+01 -1.07398126E+00  7.97515988E+00
  36   36   10     Xe   54  --   3.45628383E+02  6.11864919E+01 -1.07398126E+00  7.97515988E+00
  37   37   9      Xe   54  --   3.53335722E+02  5.05255712E+01  6.09753550E-01  7.99098639E+00
  38   38   9      Xe   54  --   3.53335722E+02  5.05255712E+01  6.09753550E-01  7.99098639E+00
  39   39   10     Xe   54  --   3.45628383E+02  6.11864919E+01 -1.07398126E+00  7.97515988E+00
  40   40   10     Xe   54  --   3.45628383E+02  6.11864919E+01 -1.07398126E+00  7.97515988E+00
------------------------------------------------------------------------------------------------
  Sum                            5.95099886E+03  9.71951129E+02 -1.41857637E-11  3.20000013E+02
```

critic2 took 7.2 s, reading the grids included, with 16 threads (AMD EPYC).

Then they were found with those settings in the hybrid HSE06.

```
       N       E                     dE             d eps       ncg     rms          rms(c)
DAV:   1    -0.335130044943E+03   -0.33513E+03   -0.79093E+00  1956   0.127E+01    0.620E+00
DAV:   2    -0.335148425928E+03   -0.18381E-01   -0.33342E-01  2268   0.372E+00    0.454E+00
DAV:   3    -0.335111019843E+03    0.37406E-01   -0.71334E-02  2220   0.130E+00    0.340E+00
DAV:   4    -0.335104791390E+03    0.62285E-02   -0.21597E-02  2148   0.651E-01    0.255E+00
DAV:   5    -0.335100098532E+03    0.46929E-02   -0.68546E-03  1772   0.442E-01    0.189E+00
DAV:   6    -0.335098359849E+03    0.17387E-02   -0.30850E-03  1256   0.281E-01    0.139E+00
DAV:   7    -0.335097749200E+03    0.61065E-03   -0.18261E-03  1056   0.164E-01    0.103E+00
DAV:   8    -0.335097451563E+03    0.29764E-03   -0.68921E-04   856   0.108E-01    0.763E-01
DAV:   9    -0.335097317860E+03    0.13370E-03   -0.36778E-04   848   0.102E-01    0.564E-01
DAV:  10    -0.335097256184E+03    0.61677E-04   -0.22818E-04   796   0.780E-02    0.418E-01
DAV:  11    -0.335097226529E+03    0.29655E-04   -0.15076E-04   772   0.659E-02    0.308E-01
DAV:  12    -0.335097211079E+03    0.15450E-04   -0.10274E-04   760   0.522E-02    0.227E-01
DAV:  13    -0.335097203161E+03    0.79173E-05   -0.69418E-05   760   0.416E-02    0.167E-01
DAV:  14    -0.335097197603E+03    0.55584E-05   -0.47993E-05   748   0.343E-02
   1 F= -.33509720E+03 E0= -.33509720E+03  d E =-.921549E-23
```

```
* Integrated atomic properties
# Integrable properties 1 to 4
# Id   cp   ncp   Name  Z   mult     Volume            Pop             Lap          electrons
  1    1    1      O    8   --   1.00845510E+02  9.06562521E+00 -1.05874865E+00  7.06196929E+00
  2    2    2      O    8   --   1.01251604E+02  9.12532359E+00  3.49594094E-01  7.06379956E+00
  3    3    3      O    8   --   1.37627433E+02  8.72975244E+00  1.58062778E+00  6.72925804E+00
  4    4    3      O    8   --   1.37627433E+02  8.72975241E+00  1.58062777E+00  6.72925807E+00
  5    5    4      O    8   --   1.04021545E+02  8.96905610E+00  4.43221249E-01  6.93580567E+00
  6    6    4      O    8   --   1.04021545E+02  8.96905609E+00  4.43221167E-01  6.93580567E+00
  7    7    1      O    8   --   1.00845510E+02  9.06562521E+00 -1.05874871E+00  7.06196929E+00
  8    8    2      O    8   --   1.01251604E+02  9.12532359E+00  3.49594130E-01  7.06379958E+00
  9    9    5      O    8   --   1.03347179E+02  8.89828229E+00 -2.22495816E-01  6.94481961E+00
  10   10   5      O    8   --   1.03347178E+02  8.89828230E+00 -2.22495626E-01  6.94481957E+00
  11   11   6      O    8   --   1.09082630E+02  9.01323483E+00 -1.29133510E+00  6.97817006E+00
  12   12   6      O    8   --   1.09082631E+02  9.01323486E+00 -1.29133500E+00  6.97817008E+00
  13   13   2      O    8   --   1.01251603E+02  9.12532360E+00  3.49594110E-01  7.06379957E+00
  14   14   1      O    8   --   1.00845510E+02  9.06562520E+00 -1.05874867E+00  7.06196930E+00
  15   15   3      O    8   --   1.37627434E+02  8.72975246E+00  1.58062799E+00  6.72925804E+00
  16   16   3      O    8   --   1.37627433E+02  8.72975242E+00  1.58062782E+00  6.72925805E+00
  17   17   4      O    8   --   1.04021545E+02  8.96905609E+00  4.43221221E-01  6.93580568E+00
  18   18   4      O    8   --   1.04021545E+02  8.96905609E+00  4.43221189E-01  6.93580568E+00
  19   19   2      O    8   --   1.01251604E+02  9.12532359E+00  3.49594116E-01  7.06379957E+00
  20   20   1      O    8   --   1.00845510E+02  9.06562521E+00 -1.05874865E+00  7.06196928E+00
  21   21   5      O    8   --   1.03347179E+02  8.89828232E+00 -2.22495944E-01  6.94481958E+00
  22   22   5      O    8   --   1.03347178E+02  8.89828231E+00 -2.22495841E-01  6.94481957E+00
  23   23   6      O    8   --   1.09082630E+02  9.01323482E+00 -1.29133509E+00  6.97817007E+00
  24   24   6      O    8   --   1.09082631E+02  9.01323485E+00 -1.29133500E+00  6.97817011E+00
  25   25   7      Mo   42  --   6.96061367E+01  3.76652815E+01  1.31238581E+00  1.11645594E+01
  26   26   7      Mo   42  --   6.96061368E+01  3.76652816E+01  1.31238584E+00  1.11645594E+01
  27   27   8      Mo   42  --   6.34529707E+01  3.98071623E+01 -5.54451993E-01  1.11544719E+01
  28   28   8      Mo   42  --   6.34529709E+01  3.98071623E+01 -5.54451587E-01  1.11544719E+01
  29   29   7      Mo   42  --   6.96061368E+01  3.76652815E+01  1.31238583E+00  1.11645594E+01
  30   30   7      Mo   42  --   6.96061370E+01  3.76652815E+01  1.31238583E+00  1.11645594E+01
  31   31   8      Mo   42  --   6.34529706E+01  3.98071623E+01 -5.54451972E-01  1.11544719E+01
  32   32   8      Mo   42  --   6.34529708E+01  3.98071623E+01 -5.54451571E-01  1.11544719E+01
  33   33   9      Xe   54  --   3.53074774E+02  5.05257365E+01  6.14270198E-01  7.99061080E+00
  34   34   9      Xe   54  --   3.53074777E+02  5.05257365E+01  6.14269764E-01  7.99061086E+00
  35   35   10     Xe   54  --   3.45439934E+02  6.11884063E+01 -1.17306808E+00  7.97653907E+00
  36   36   10     Xe   54  --   3.45439930E+02  6.11884063E+01 -1.17306738E+00  7.97653898E+00
  37   37   9      Xe   54  --   3.53074774E+02  5.05257366E+01  6.14270133E-01  7.99061082E+00
  38   38   9      Xe   54  --   3.53074776E+02  5.05257365E+01  6.14269739E-01  7.99061084E+00
  39   39   10     Xe   54  --   3.45439933E+02  6.11884063E+01 -1.17306750E+00  7.97653901E+00
  40   40   10     Xe   54  --   3.45439931E+02  6.11884063E+01 -1.17306760E+00  7.97653900E+00
------------------------------------------------------------------------------------------------
  Sum                            5.95099886E+03  9.71951445E+02  4.60498306E-12  3.20000013E+02
```

The error bar is the root of the sum of the squares of the two changes in each element's mean. It covers the settings and the choice between these two functionals, and not the choice of how to divide space.

| Element | First run (e) | Lighter settings (e) | HSE06 (e) | ± |
| --- | --- | --- | --- | --- |
| Mo | +2.787 | +2.779 | +2.840 | 0.062 |
| Xe | +0.017 | +0.017 | +0.016 | 0.001 |
| O | -0.935 | -0.932 | -0.952 | 0.020 |

Hirshfeld's rule divides space otherwise. It shares the density at each point among the atoms in proportion to their free, neutral densities, and usually gives smaller charges. Here it was applied to the smooth valence density of the first run.

```
* Integrated atomic properties
# Integrable properties 1 to 4
# Id   cp   ncp   Name  Z   mult     Volume            Pop             Lap          electrons
  1    1    1      O    8   --   6.60102316E+01  8.31746513E+00 -1.97004924E+00  6.33683114E+00
  2    2    2      O    8   --   6.58880671E+01  8.38183612E+00 -1.98114317E+00  6.33709106E+00
  3    3    3      O    8   --   1.03399002E+02  8.26578895E+00 -1.23359941E+00  6.25695250E+00
  4    4    3      O    8   --   1.03399002E+02  8.26578895E+00 -1.23359941E+00  6.25695250E+00
  5    5    4      O    8   --   6.89362578E+01  8.26978511E+00 -1.77738043E+00  6.29650391E+00
  6    6    4      O    8   --   6.89362578E+01  8.26978511E+00 -1.77738043E+00  6.29650391E+00
  7    7    1      O    8   --   6.60102316E+01  8.31746513E+00 -1.97004924E+00  6.33683114E+00
  8    8    2      O    8   --   6.58880671E+01  8.38183612E+00 -1.98114317E+00  6.33709106E+00
  9    9    5      O    8   --   6.96658322E+01  8.24951215E+00 -1.79310956E+00  6.30145172E+00
  10   10   5      O    8   --   6.96658322E+01  8.24951215E+00 -1.79310956E+00  6.30145172E+00
  11   11   6      O    8   --   6.93378429E+01  8.32113496E+00 -1.83728043E+00  6.31245753E+00
  12   12   6      O    8   --   6.93378429E+01  8.32113496E+00 -1.83728043E+00  6.31245753E+00
  13   13   2      O    8   --   6.58880671E+01  8.38183612E+00 -1.98114317E+00  6.33709106E+00
  14   14   1      O    8   --   6.60102316E+01  8.31746513E+00 -1.97004924E+00  6.33683114E+00
  15   15   3      O    8   --   1.03399002E+02  8.26578895E+00 -1.23359941E+00  6.25695250E+00
  16   16   3      O    8   --   1.03399002E+02  8.26578895E+00 -1.23359941E+00  6.25695250E+00
  17   17   4      O    8   --   6.89362578E+01  8.26978511E+00 -1.77738043E+00  6.29650391E+00
  18   18   4      O    8   --   6.89362578E+01  8.26978511E+00 -1.77738043E+00  6.29650391E+00
  19   19   2      O    8   --   6.58880671E+01  8.38183612E+00 -1.98114317E+00  6.33709106E+00
  20   20   1      O    8   --   6.60102316E+01  8.31746513E+00 -1.97004924E+00  6.33683114E+00
  21   21   5      O    8   --   6.96658322E+01  8.24951215E+00 -1.79310956E+00  6.30145172E+00
  22   22   5      O    8   --   6.96658322E+01  8.24951215E+00 -1.79310956E+00  6.30145172E+00
  23   23   6      O    8   --   6.93378429E+01  8.32113496E+00 -1.83728043E+00  6.31245753E+00
  24   24   6      O    8   --   6.93378429E+01  8.32113496E+00 -1.83728043E+00  6.31245753E+00
  25   25   7      Mo   42  --   1.79567401E+02  3.95419287E+01  5.19400554E+00  1.31166920E+01
  26   26   7      Mo   42  --   1.79567401E+02  3.95419287E+01  5.19400554E+00  1.31166920E+01
  27   27   8      Mo   42  --   1.81232903E+02  3.97726443E+01  5.49566733E+00  1.31417891E+01
  28   28   8      Mo   42  --   1.81232903E+02  3.97726443E+01  5.49566733E+00  1.31417891E+01
  29   29   7      Mo   42  --   1.79567401E+02  3.95419287E+01  5.19400554E+00  1.31166920E+01
  30   30   7      Mo   42  --   1.79567401E+02  3.95419287E+01  5.19400554E+00  1.31166920E+01
  31   31   8      Mo   42  --   1.81232903E+02  3.97726443E+01  5.49566733E+00  1.31417891E+01
  32   32   8      Mo   42  --   1.81232903E+02  3.97726443E+01  5.49566733E+00  1.31417891E+01
  33   33   9      Xe   54  --   3.51750531E+02  5.55451214E+01  1.45072344E-02  7.98755395E+00
  34   34   9      Xe   54  --   3.51750531E+02  5.55451214E+01  1.45072343E-02  7.98755395E+00
  35   35   10     Xe   54  --   3.31961647E+02  5.28152506E+01 -1.11617858E-01  7.91267788E+00
  36   36   10     Xe   54  --   3.31961647E+02  5.28152506E+01 -1.11617858E-01  7.91267788E+00
  37   37   9      Xe   54  --   3.51750531E+02  5.55451214E+01  1.45072337E-02  7.98755395E+00
  38   38   9      Xe   54  --   3.51750531E+02  5.55451214E+01  1.45072343E-02  7.98755395E+00
  39   39   10     Xe   54  --   3.31961647E+02  5.28152506E+01 -1.11617858E-01  7.91267788E+00
  40   40   10     Xe   54  --   3.31961647E+02  5.28152506E+01 -1.11617858E-01  7.91267788E+00
------------------------------------------------------------------------------------------------
  Sum                            5.95099886E+03  9.49921870E+02 -5.86926160E-10  3.20000003E+02
```

critic2 took 12.7 s, reading the grids included, with 16 threads (Intel(R) Xeon(R) Processor).

| Element | Valence | Mean N | Hirshfeld charge (e) | Bader charge (e) |
| --- | --- | --- | --- | --- |
| Mo | 14 | 13.129 | +0.871 | +2.787 |
| Xe | 8 | 7.950 | +0.050 | +0.017 |
| O | 6 | 6.307 | -0.307 | -0.935 |

The nominal charges are oxidation states that were assumed with the composition, and not calculated, so they need not be this structure's. Against them the mean Bader charges are Mo +2.79 for +4 (70%), Xe +0.02 for +2 (1%) and O -0.93 for -2 (47%).

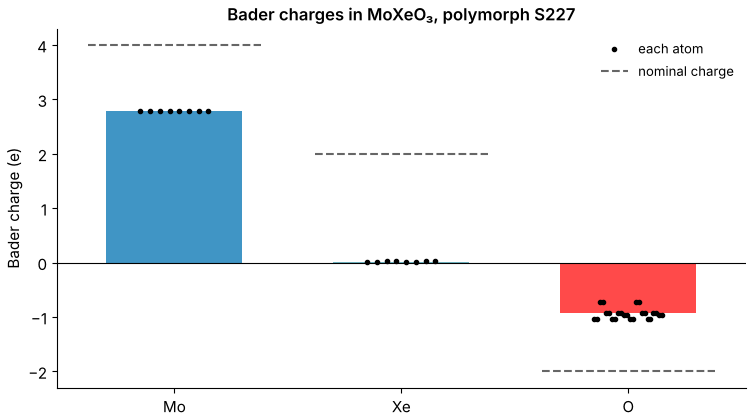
The Bader charge of each atom (dots) and each element's mean (bars), with the assumed nominal charges (dashed).

Neighbours are pairs with no third atom in the sphere that they span, and within 1.2 times either atom's nearest distance, with each distance scaled by the two covalent radii. A contact with under a fifth of the density of the densest one between the same elements is left out, as is one whose line dips twice. Along each pair's straight line the density of all electrons was interpolated, and its least value found. That lies close to the bond critical point of an unbent bond. It is low where closed shells touch, and higher where electrons are shared. Its place divides the distance into two radii.

| Pair | Distance (Å) | In the cell | Least density (e/Å³) | First radius (Å) | Second radius (Å) |
| --- | --- | --- | --- | --- | --- |
| Mo2–O3 | 1.673 | 4 | 1.967 | 0.89 | 0.79 |
| Mo1–O4 | 1.718 | 4 | 1.697 | 0.91 | 0.81 |
| Mo1–O6 | 1.734 | 4 | 1.645 | 0.92 | 0.81 |
| Mo2–O5 | 1.745 | 4 | 1.577 | 0.92 | 0.82 |
| Mo1–O2 | 1.832 | 4 | 1.245 | 0.97 | 0.86 |
| Mo1–O1 | 1.832 | 4 | 1.250 | 0.97 | 0.86 |
| Mo2–O2 | 1.931 | 4 | 0.957 | 1.02 | 0.91 |
| Mo2–O1 | 1.933 | 4 | 0.952 | 1.02 | 0.91 |
| Mo1–Xe2 | 3.983 | 4 | 0.036 | 1.83 | 2.15 |
| Xe1–Xe1 | 3.956 | 4 | 0.049 | 1.98 | 1.98 |
| Xe2–Xe2 | 3.961 | 4 | 0.049 | 1.98 | 1.98 |
| Xe1–Xe2 | 4.106 | 4 | 0.037 | 2.05 | 2.05 |
| Xe1–Xe1 | 4.150 | 2 | 0.035 | 2.08 | 2.08 |
| Xe1–Xe2 | 4.191 | 4 | 0.032 | 2.10 | 2.10 |
| Xe1–Xe1 | 4.202 | 4 | 0.032 | 2.10 | 2.10 |
| Xe1–Xe2 | 4.333 | 4 | 0.025 | 2.17 | 2.17 |
| Xe1–Xe1 | 4.356 | 2 | 0.025 | 2.18 | 2.18 |
| Xe1–Xe2 | 4.374 | 4 | 0.024 | 2.19 | 2.19 |

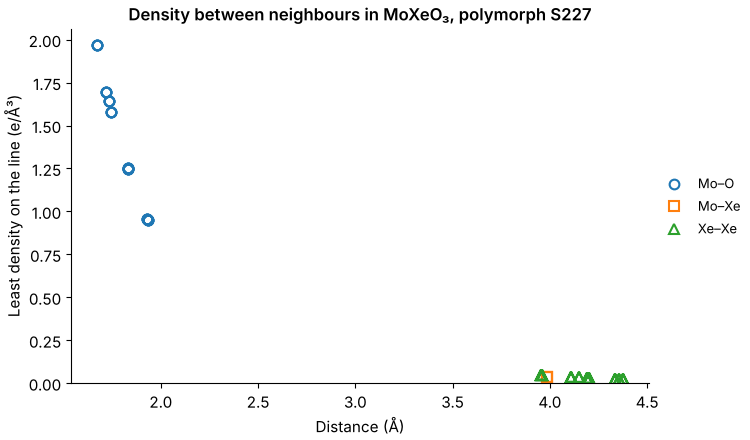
The least electron density on the straight line between each pair of neighbours, against their distance.

This is the density in e/Å³ along the densest contact of each pair of elements, against the share of the way from the first atom to the second.

| Share | Mo–O, 1.67 Å | Mo–Xe, 3.98 Å | Xe–Xe, 3.96 Å |
| --- | --- | --- | --- |
| 0.15 | 86.7 | 4.83 | 5.08 |
| 0.20 | 22.4 | 1.62 | 1.54 |
| 0.25 | 9.59 | 0.491 | 0.797 |
| 0.30 | 6.54 | 0.175 | 0.425 |
| 0.35 | 4.71 | 0.0811 | 0.218 |
| 0.40 | 3.33 | 0.0479 | 0.111 |
| 0.45 | 2.46 | 0.037 | 0.0628 |
| 0.50 | 2.04 | 0.0403 | 0.0491 |
| 0.55 | 1.99 | 0.0615 | 0.0627 |
| 0.60 | 2.22 | 0.112 | 0.111 |
| 0.65 | 2.73 | 0.218 | 0.218 |
| 0.70 | 3.54 | 0.421 | 0.425 |
| 0.75 | 4.67 | 0.785 | 0.797 |
| 0.80 | 6.07 | 1.51 | 1.54 |
| 0.85 | 8.13 | 4.91 | 5.08 |

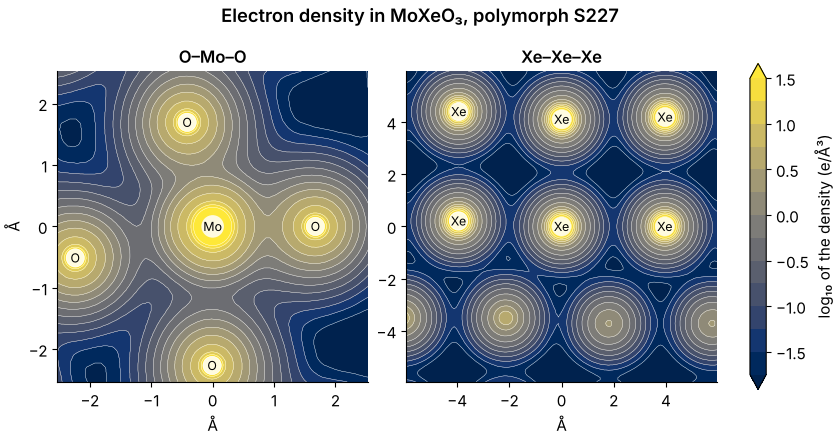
The density of all electrons in planes through O–Mo–O and Xe–Xe–Xe, with contours a quarter of a decade apart. Atoms within 0.35 Å of a plane are labelled.

The electron localisation function, ELF, is near 1 where electrons pair, 0.5 in a uniform gas, and near 0 between closed shells. It was found from the smooth valence orbitals on a grid of 42×48×98 points, so it is only qualitative near a nucleus, and means nothing inside the cores. These are its values along the same lines.

| Share | Mo–O | Mo–Xe | Xe–Xe |
| --- | --- | --- | --- |
| 0.25 | 0.74 | 0.27 | 0.90 |
| 0.30 | 0.75 | 0.07 | 0.86 |
| 0.35 | 0.69 | 0.04 | 0.78 |
| 0.40 | 0.58 | 0.03 | 0.46 |
| 0.45 | 0.46 | 0.02 | 0.09 |
| 0.50 | 0.41 | 0.04 | 0.03 |
| 0.55 | 0.45 | 0.20 | 0.10 |
| 0.60 | 0.60 | 0.57 | 0.47 |
| 0.65 | 0.73 | 0.79 | 0.77 |
| 0.70 | 0.78 | 0.87 | 0.87 |
| 0.75 | 0.74 | 0.90 | 0.90 |

| Pair | Mean ELF where the density is least |
| --- | --- |
| Mo–O | 0.35 |
| Mo–Xe | 0.02 |
| Xe–Xe | 0.02 |

Its maxima above 0.6 that lie over 0.45 Å from every nucleus mark bonding pairs, lone pairs, or the closed outer shell of an anion or a cation. One this close to a heavy atom can lie inside its core. In a void with almost no density the function is unreliable. Those over 0.5 Å beyond the nearest atom's covalent radius aren't listed. This is the highest beside each site.

| Nearest site | ELF | Fractional position | Distance (Å) | Next nearest | Its distance (Å) |
| --- | --- | --- | --- | --- | --- |
| Xe2 | 0.90 | 0.310 0.333 0.653 | 0.95 | Xe2 | 3.39 |
| Xe1 | 0.90 | 0.167 0.188 0.429 | 0.96 | O3 | 3.12 |
| O3 | 0.89 | 0.738 0.167 0.704 | 0.58 | Mo2 | 2.25 |
| O4 | 0.87 | 0.810 0.938 0.092 | 0.59 | Mo1 | 1.74 |
| O5 | 0.86 | 0.714 0.396 0.867 | 0.57 | Mo2 | 1.77 |
| O6 | 0.86 | 0.762 0.208 0.949 | 0.56 | Mo2 | 1.76 |
| Mo1 | 0.86 | 0.262 0.708 0.918 | 0.56 | O6 | 1.67 |
| O2 | 0.86 | 0.548 0.208 0.163 | 0.57 | Mo1 | 1.93 |
| O1 | 0.86 | 0.548 0.875 0.163 | 0.64 | Mo2 | 2.11 |
| Mo2 | 0.86 | 0.238 0.812 0.122 | 0.60 | O6 | 1.71 |

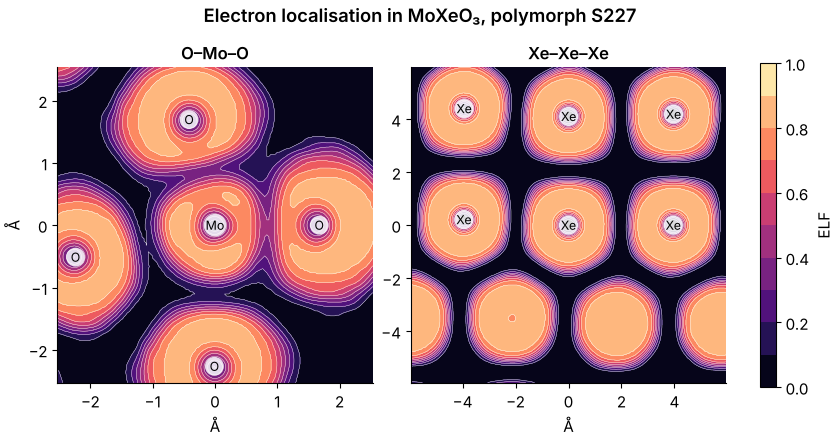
The electron localisation function of the valence electrons in planes through O–Mo–O and Xe–Xe–Xe. Atoms within 0.35 Å of a plane are labelled, and values inside their cores mean nothing. Any specks or ragged edges where the density is low are numerical noise.

VASP averages an electron's electrostatic energy in the smooth density over a small sphere round each nucleus. Between atoms of one element, a lower energy tends to bind the core electrons more tightly. It isn't a core level, which also feels exchange and correlation, and the true shape of the atom's own shells inside its sphere. So calculated core levels can split by more or less. These are VASP's values in eV, with the atoms in order of atomic number.

```
 average (electrostatic) potential at core
       1-124.1710       2-124.1820       3-124.1047       4-124.1047       5-124.1255
       6-124.1255       7-124.1710       8-124.1820       9-123.9732      10-123.9732
      11-124.0624      12-124.0624      13-124.1820      14-124.1710      15-124.1047
      16-124.1047      17-124.1255      18-124.1255      19-124.1820      20-124.1710
      21-123.9732      22-123.9732      23-124.0624      24-124.0624      25-114.9589
      26-114.9589      27-114.9445      28-114.9445      29-114.9589      30-114.9589
      31-114.9445      32-114.9445      33 -59.3891      34 -59.3891      35 -59.7557
      36 -59.7557      37 -59.3891      38 -59.3891      39 -59.7557      40 -59.7557
```

| Site | Energy at the core (eV) | Below the element's mean (eV) | Madelung potential of the Bader charges (V) | Of the nominal charges (V) |
| --- | --- | --- | --- | --- |
| Mo1 | -114.959 | +0.01 | -26.34 | -80.95 |
| Mo2 | -114.945 | -0.01 | -26.82 | -71.88 |
| Xe1 | -59.389 | -0.18 | -2.48 | +25.28 |
| Xe2 | -59.756 | +0.18 | -1.71 | +1.68 |
| O1 | -124.171 | +0.07 | +16.71 | -3.44 |
| O2 | -124.182 | +0.08 | +16.72 | -3.34 |
| O3 | -124.105 | 0.00 | +10.39 | +20.89 |
| O4 | -124.126 | +0.02 | +15.02 | -12.08 |
| O5 | -123.973 | -0.13 | +14.52 | -6.15 |
| O6 | -124.062 | -0.04 | +15.63 | -18.52 |

The Madelung potentials are Ewald sums over point charges at the other nuclei. A higher one binds electrons more tightly, but it leaves out the atom's own charge and the shapes of its neighbours, so it need not follow small shifts. Their energy, E = ½ Σ qV, is -11.64 eV per atom with the Bader charges and -25.61 with the nominal ones.
